# Isotope shifts of the vibrations: Eu3LuMg, polymorph F2

Eu3LuMg is treated as an alloy, with no charges.

The state of this polymorph that was run is F2-1.

The modes are from r²SCAN+rVV10 with a Hubbard U of 9.77 eV on Eu, in our DFT code. The log of the vibrations tells of the spins and the U. The mode at 123.7i cm⁻¹ (A″) is imaginary by more than its noise of 88.8 cm⁻¹. In 2 of the 90 displaced cells the energy misses what the forces imply, by up to 10.3 meV, so the electrons probably settled in another state there. The force constants include those forces, so the modes and all that rests on them are unreliable, and a soft or imaginary one here doesn't show that the structure is unstable. The mode at 123.7i cm⁻¹ (A″) stays imaginary when it is frozen in, with 36.7i cm⁻¹ at the usual settings, 41.6i cm⁻¹ on the finer k-mesh and 36.5i cm⁻¹ at the higher cutoff, and its error bar is 91.8 cm⁻¹. The modes at 39i cm⁻¹ (A″), 13 cm⁻¹ (A″), 15 cm⁻¹ (A′), 16 cm⁻¹ (A″) and 17 cm⁻¹ (A′) can't be told from zero, as the noise in the force constants is worth up to 72 cm⁻¹ there. Such modes are left out below.

Changing an isotope changes the masses and leaves the force constants alone, so the shifts show which atoms each line belongs to. The dynamical matrix was built again from the force constants that were calculated for the vibrations at Γ, with each of the elements below in turn given another mass, and modes were paired by the overlap of their eigenvectors. A star marks a pair whose squared overlap is under 0.7, where the new mass mixes neighbouring modes and the shift means little. The masses are physical constants.

| Element | Usual mass (amu) | Substituted mass (amu) |
| --- | --- | --- |
| Mg | 24.305 | 25.983 |

| cm⁻¹ | Symmetry | Mg's share (%), and shift with ²⁶Mg (cm⁻¹) |
| --- | --- | --- |
| 16.6 | A′ | 3, -0.02 |
| 20.4 | A′ | 3, -0.02 |
| 26.3 | A″ | 3, -0.02 |
| 28.2 | A′ | 3, -0.02 |
| 29.5 | A″ | 1, -0.01 |
| 32.1 | A′ | 3, -0.03 |
| 32.5 | A′ | 2, -0.02 |
| 37.0 | A″ | 2, -0.02 |
| 39.3 | A′ | 2, -0.02 |
| 40.8 | A″ | 0, 0.00 |
| 41.1 | A′ | 3, -0.04 |
| 43.2 | A″ | 9, -0.14 |
| 45.3 | A″ | 0, -0.01 |
| 45.7 | A′ | 1, -0.02 |
| 46.4 | A′ | 15, -0.24 |
| 47.9 | A″ | 0, 0.00 |
| 49.0 | A″ | 4, -0.08 |
| 49.6 | A″ | 0, 0.00 |
| 50.2 | A′ | 2, -0.04 |
| 50.6 | A″ | 1, -0.02 |
| 51.0 | A′ | 3, -0.05 |
| 52.5 | A″ | 1, -0.01 |
| 53.3 | A″ | 4, -0.07 |
| 53.3 | A′ | 2, -0.04 |
| 53.7 | A′ | 1, -0.01 |
| 55.3 | A″ | 2, -0.03 |
| 56.4 | A′ | 1, -0.01 |
| 56.6 | A′ | 1, -0.02 |
| 57.7 | A″ | 0, -0.01 |
| 57.9 | A″ | 1, -0.02 |
| 57.9 | A″ | 1, -0.02 |
| 58.5 | A″ | 0, 0.00 |
| 58.6 | A′ | 4, -0.08 |
| 59.5 | A′ | 0, -0.01 |
| 61.2 | A″ | 0, -0.01 |
| 62.0 | A′ | 0, 0.00 |
| 62.1 | A′ | 0, -0.01 |
| 63.3 | A″ | 0, -0.01 |
| 64.8 | A′ | 2, -0.04 |
| 66.1 | A″ | 2, -0.05 |
| 66.7 | A′ | 3, -0.07 |
| 66.7 | A″ | 1, -0.03 |
| 67.2 | A′ | 2, -0.05 |
| 69.7 | A′ | 2, -0.05 |
| 69.8 | A″ | 5, -0.12 |
| 70.8 | A′ | 1, -0.03 |
| 72.5 | A′ | 2, -0.06 |
| 74.6 | A″ | 0, 0.00 |
| 75.9 | A′ | 0, 0.00 |
| 77.2 | A′ | 0, 0.00 |
| 78.5 | A′ | 3, -0.08 |
| 78.9 | A″ | 1, -0.02 |
| 80.0 | A″ | 1, -0.03 |
| 81.3 | A″ | 1, -0.04 |
| 83.4 | A″ | 2, -0.07 |
| 84.3 | A′ | 0, -0.01 |
| 88.0 | A″ | 2, -0.07 |
| 95.7 | A″ | 0, 0.00 |
| 96.4 | A′ | 1, -0.04 |
| 98.8 | A′ | 2, -0.09 |
| 108.0 | A″ | 3, -0.10 |
| 108.4 | A′ | 3, -0.12 |
| 110.4 | A″ | 6, -0.24 |
| 135.3 | A′ | 81, -3.58 |
| 150.2 | A″ | 85, -4.17 |
| 158.8 | A′ | 90, -4.67 |
| 159.1 | A″ | 93, -4.83 |
| 159.9 | A′ | 90, -4.70 |
| 161.1 | A′ | 90, -4.75 |
| 167.1 | A″ | 91, -4.97 |
| 169.3 | A″ | 90, -4.96 |
| 171.9 | A″ | 91, -5.13 |
| 172.4 | A″ | 99, -5.62 |
| 179.6 | A″ | 92, -5.40 |
| 179.7 | A′ | 92, -5.40 |
| 180.0 | A′ | 92, -5.44 |
| 180.0 | A′ | 92, -5.42 |
| 194.8 | A′ | 95, -6.08 |
| 201.1 | A′ | 95, -6.24 |
| 203.9 | A″ | 97, -6.47 |
| 207.8 | A″ | 97, -6.60 |

For a small change of mass, or a mode that the element dominates, and unless the mode mixes with a near one of its own symmetry, a shift is close to ω[√(1 − s(1 − m/m′)) − 1], where m and m′ are the two masses and s is the element's share of the kinetic energy. That is exact for a diatomic molecule, and for any mode to first order in the change of mass. For the mode at 208 cm⁻¹ (A″) with ²⁶Mg that is 207.8 × [√(1 − 0.969 × 0.0646) − 1] = -6.60 cm⁻¹, against -6.60 from the whole matrix. The shifts are harmonic, and leave out the change of volume and the disorder of a mixture of isotopes.

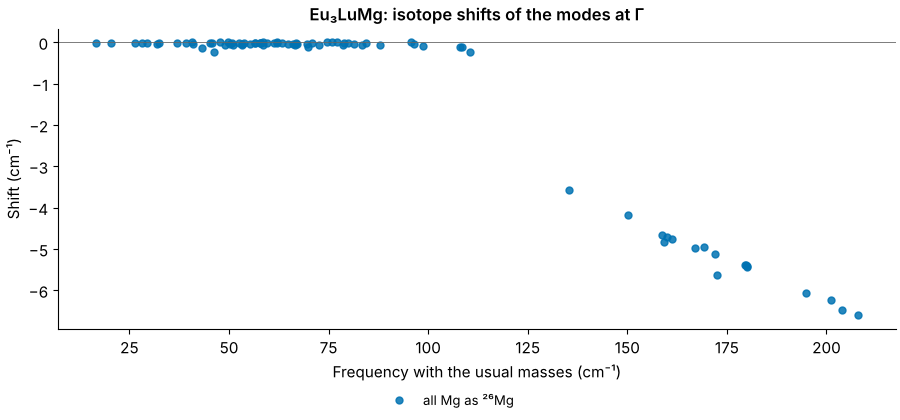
How far each real mode at Γ of polymorph F2 of Eu3LuMg moves when all atoms of one element are given another isotope's mass.
